# Isotope shifts of the vibrations: KV12Ag2Au9O36, polymorph S420

The nominal charges in KV12Ag2Au9O36 are K +1, V +5, Ag +1, Au +1 and O -2.

The modes are from r²SCAN+rVV10, in our DFT code.

Changing an isotope changes the masses and leaves the force constants alone, so the shifts show which atoms each line belongs to. The dynamical matrix was built again from the force constants that were calculated for the vibrations at Γ, with each of the elements below in turn given another mass, and modes were paired by the overlap of their eigenvectors. A star marks a pair whose squared overlap is under 0.7, where the new mass mixes neighbouring modes and the shift means little. The masses are physical constants.

| Element | Usual mass (amu) | Substituted mass (amu) |
| --- | --- | --- |
| O | 15.999 | 17.999 |
| K | 39.098 | 40.962 |
| Ag | 107.868 | 108.905 |

| cm⁻¹ | Symmetry | O's share (%), and shift with ¹⁸O (cm⁻¹) | K's share (%), and shift with ⁴¹K (cm⁻¹) | Ag's share (%), and shift with ¹⁰⁹Ag (cm⁻¹) |
| --- | --- | --- | --- | --- |
| 19.2 | A | 11, -0.13 | 0, 0.00 | 45, -0.04 |
| 26.6 | A | 20, -0.32 | 0, 0.00 | 11, -0.01 |
| 32.3 | A | 13, -0.25 | 0, 0.00 | 33, -0.05 |
| 33.4 | A | 16, -0.33 | 1, -0.01 | 18, -0.03 |
| 35.5 | A | 19, -0.41 | 0, 0.00 | 7, -0.01 |
| 38.5 | A | 11, -0.26 | 0, 0.00 | 18, -0.03 |
| 41.0 | A | 17, -0.43 | 0, 0.00 | 6, -0.01 |
| 42.7 | A | 15, -0.39 | 0, 0.00 | 3, -0.01 |
| 46.4 | A | 10, -0.29 | 0, 0.00 | 3, -0.01 |
| 48.7 | A | 14, -0.45 | 2, -0.02 | 17, -0.04 |
| 50.4 | A | 20, -0.63 | 1, -0.01 | 22, -0.05 |
| 52.0 | A | 13, -0.42 | 0, 0.00 | 11, -0.03 |
| 54.8 | A | 23, -0.80 | 0, 0.00 | 22, -0.06 |
| 56.9 | A | 21, -0.84 | 1, -0.01 | 20, -0.06 |
| 59.4 | A | 18, -0.72 | 2, -0.04 | 14, -0.04 |
| 59.9 | A | 31, -1.03 | 1, -0.02 | 8, -0.02 |
| 61.1 | A | 21, -0.78 | 1, -0.01 | 15, -0.04 |
| 63.2 | A | 24, -0.91 | 1, -0.01 | 16, -0.05 |
| 65.0 | A | 28, -1.18 | 3, -0.04 | 14, -0.04 |
| 65.5 | A | 29, -1.13 | 4, -0.06 | 2, -0.01 |
| 68.3 | A | 18, -0.74 | 1, -0.01 | 6, -0.02 |
| 70.4 | A | 23, -1.01 | 0, -0.01 | 4, -0.02 |
| 72.0 | A | 19, -0.87 | 1, -0.02 | 7, -0.03 |
| 73.5 | A | 15, -0.68 | 3, -0.05 | 8, -0.03 |
| 75.4 | A | 20, -0.86 | 5, -0.09 | 4, -0.02 |
| 78.8 | A | 8, -0.40 | 5, -0.10 | 1, 0.00 |
| 80.5 | A | 14, -0.73 | 1, -0.01 | 4, -0.02 |
| 82.9 | A | 31, -1.57 | 10, -0.21 | 9, -0.03 |
| 84.0 | A | 23, -1.30 | 3, -0.05 | 8, -0.03 |
| 86.6 | A | 30, -1.73 | 2, -0.04 | 7, -0.03 |
| 88.4 | A | 15, -0.74 | 2, -0.04 | 5, -0.02 |
| 90.1 | A | 16, -0.65 | 7, 0.01* | 6, -0.03 |
| 90.2 | A | 23, -1.35* | 18, -0.55* | 6, -0.02 |
| 90.9 | A | 32, -1.74* | 2, -0.03 | 11, -0.05 |
| 94.0 | A | 41, -2.26 | 1, -0.02 | 1, 0.00 |
| 96.4 | A | 32, -2.32* | 19, -0.43 | 2, -0.01 |
| 97.6 | A | 52, -2.50* | 3, -0.06 | 6, -0.03 |
| 101.0 | A | 31, -1.93 | 18, -0.42 | 19, -0.09 |
| 104.5 | A | 43, -2.89 | 3, -0.07 | 7, -0.03 |
| 106.5 | A | 20, -1.10 | 10, -0.23 | 23, -0.12 |
| 108.5 | A | 59, -4.57* | 5, -0.13 | 12, -0.06 |
| 109.1 | A | 42, -1.82 | 4, -0.08 | 14, -0.07 |
| 112.6 | A | 48, -3.01 | 2, -0.06 | 7, -0.04 |
| 115.8 | A | 43, -2.94 | 0, -0.01 | 2, -0.01 |
| 120.7 | A | 57, -4.10 | 5, -0.14 | 2, -0.01 |
| 123.8 | A | 52, -3.71 | 5, -0.17 | 15, -0.09 |
| 124.4 | A | 47, -3.40 | 10, -0.29 | 3, -0.02 |
| 126.3 | A | 49, -3.50 | 2, -0.05 | 3, -0.02 |
| 128.0 | A | 44, -3.27 | 5, -0.15 | 10, -0.06 |
| 130.2 | A | 50, -3.73 | 1, -0.03 | 8, -0.05 |
| 137.4 | A | 49, -3.95 | 5, -0.15 | 4, -0.03 |
| 140.2 | A | 66, -5.36 | 2, -0.07 | 5, -0.03 |
| 148.1 | A | 66, -6.28* | 14, -0.61 | 3, -0.02 |
| 149.1 | A | 66, -5.15* | 10, -0.25 | 0, 0.00 |
| 152.8 | A | 68, -6.08 | 1, -0.04 | 3, -0.02 |
| 154.5 | A | 61, -5.52 | 9, -0.31 | 3, -0.02 |
| 158.8 | A | 67, -6.20 | 1, -0.04 | 1, -0.01 |
| 159.6 | A | 68, -6.32 | 1, -0.05 | 3, -0.02 |
| 166.0 | A | 70, -6.86 | 1, -0.04 | 1, -0.01 |
| 168.6 | A | 67, -6.93 | 7, -0.28 | 1, -0.01 |
| 169.4 | A | 67, -6.34 | 4, -0.14 | 1, -0.01 |
| 173.0 | A | 70, -7.15 | 7, -0.33 | 2, -0.02 |
| 175.9 | A | 66, -6.88 | 2, -0.06 | 1, 0.00 |
| 179.6 | A | 61, -6.61 | 15, -0.74 | 0, 0.00 |
| 181.7 | A | 63, -6.19 | 14, -0.41 | 1, 0.00 |
| 187.9 | A | 82, -9.49 | 2, -0.10 | 1, -0.01 |
| 189.1 | A | 84, -8.75 | 2, -0.08 | 1, -0.01 |
| 192.9 | A | 77, -8.28 | 0, -0.01 | 0, 0.00 |
| 195.1 | A | 73, -8.02 | 3, -0.14 | 0, 0.00 |
| 203.3 | A | 68, -7.14* | 1, -0.08 | 3, -0.03 |
| 203.7 | A | 78, -10.42* | 3, -0.11 | 0, 0.00 |
| 207.3 | A | 82, -9.44 | 1, -0.05 | 0, 0.00 |
| 211.2 | A | 61, -7.55 | 2, -0.08 | 3, -0.03 |
| 219.8 | A | 76, -9.79 | 1, -0.06 | 1, -0.01 |
| 223.1 | A | 77, -9.78 | 1, -0.04 | 0, 0.00 |
| 228.4 | A | 81, -10.97 | 0, 0.00 | 0, 0.00 |
| 232.5 | A | 72, -9.66 | 0, 0.00 | 0, 0.00 |
| 235.8 | A | 74, -10.24 | 0, -0.01 | 0, 0.00 |
| 239.7 | A | 78, -11.04 | 1, -0.04 | 0, 0.00 |
| 241.0 | A | 81, -11.27 | 2, -0.08 | 0, 0.00 |
| 242.8 | A | 81, -11.47 | 0, 0.00 | 0, 0.00 |
| 246.9 | A | 79, -11.44 | 1, -0.07 | 0, 0.00 |
| 250.9 | A | 78, -10.99* | 0, -0.01 | 1, -0.01 |
| 251.5 | A | 83, -12.58* | 0, 0.00 | 0, 0.00 |
| 253.0 | A | 73, -10.52 | 1, -0.05 | 1, -0.01 |
| 255.3 | A | 60, -8.98 | 0, -0.01 | 2, -0.02 |
| 259.2 | A | 83, -12.34 | 0, -0.02 | 1, -0.01 |
| 265.2 | A | 71, -11.20 | 1, -0.09 | 1, -0.01 |
| 268.7 | A | 86, -12.92 | 0, -0.01 | 0, 0.00 |
| 276.4 | A | 85, -13.55 | 0, -0.01 | 0, 0.00 |
| 277.0 | A | 77, -12.64 | 0, -0.02 | 0, 0.00 |
| 280.4 | A | 79, -12.70 | 0, -0.01 | 1, -0.01 |
| 284.0 | A | 73, -13.26* | 1, -0.03 | 1, -0.01 |
| 285.1 | A | 79, -12.40* | 1, -0.05 | 0, -0.01 |
| 289.3 | A | 74, -12.30* | 0, 0.00 | 0, 0.00 |
| 290.2 | A | 83, -13.94* | 1, -0.04 | 0, 0.00 |
| 293.3 | A | 76, -13.09 | 0, 0.00 | 0, 0.00 |
| 296.0 | A | 67, -10.73 | 1, -0.06 | 0, 0.00 |
| 296.9 | A | 79, -13.51 | 0, -0.01 | 0, 0.00 |
| 301.7 | A | 85, -15.27 | 0, -0.01 | 0, -0.01 |
| 302.2 | A | 76, -13.17 | 0, -0.01 | 0, 0.00 |
| 310.1 | A | 83, -14.54 | 0, 0.00 | 0, 0.00 |
| 311.6 | A | 71, -13.29 | 0, 0.00 | 0, 0.00 |
| 317.9 | A | 81, -14.99 | 0, -0.03 | 0, 0.00 |
| 318.8 | A | 82, -15.45 | 0, 0.00 | 0, 0.00 |
| 320.7 | A | 73, -13.12 | 0, -0.02 | 1, -0.01 |
| 324.0 | A | 82, -15.33 | 0, -0.01 | 0, 0.00 |
| 327.3 | A | 64, -11.80* | 0, 0.00 | 0, 0.00 |
| 327.5 | A | 74, -14.66 | 0, -0.01 | 0, 0.00 |
| 330.4 | A | 79, -15.33* | 0, -0.02 | 0, 0.00 |
| 331.9 | A | 81, -15.60 | 0, 0.00 | 0, 0.00 |
| 333.9 | A | 79, -15.55 | 0, -0.01 | 0, 0.00 |
| 336.4 | A | 77, -14.27 | 0, 0.00 | 0, 0.00 |
| 338.8 | A | 74, -13.55 | 0, -0.01 | 0, -0.01 |
| 339.7 | A | 81, -15.52 | 1, -0.04 | 0, 0.00 |
| 343.5 | A | 80, -15.06 | 1, -0.04 | 0, 0.00 |
| 356.4 | A | 61, -12.23 | 0, 0.00 | 0, 0.00 |
| 362.1 | A | 55, -10.88 | 0, 0.00 | 0, 0.00 |
| 369.1 | A | 49, -9.99 | 0, 0.00 | 0, 0.00 |
| 443.1 | A | 78, -20.16 | 0, 0.00 | 0, 0.00 |
| 464.9 | A | 77, -20.59 | 0, -0.01 | 0, 0.00 |
| 473.9 | A | 75, -21.47 | 0, 0.00 | 0, 0.00 |
| 477.5 | A | 81, -21.60 | 0, 0.00 | 0, 0.00 |
| 486.6 | A | 80, -22.61 | 0, 0.00 | 0, 0.00 |
| 494.1 | A | 70, -19.97* | 0, 0.00 | 0, 0.00 |
| 497.5 | A | 85, -25.21* | 0, 0.00 | 0, 0.00 |
| 500.9 | A | 86, -24.91 | 0, 0.00 | 0, 0.00 |
| 508.9 | A | 67, -20.72 | 0, 0.00 | 0, 0.00 |
| 518.0 | A | 66, -20.83 | 0, 0.00 | 0, 0.00 |
| 532.7 | A | 65, -19.66 | 0, 0.00 | 0, 0.00 |
| 537.4 | A | 61, -19.32* | 0, 0.00 | 0, 0.00 |
| 539.7 | A | 59, -17.67* | 0, 0.00 | 0, 0.00 |
| 543.1 | A | 73, -23.90* | 0, 0.00 | 0, 0.00 |
| 545.8 | A | 55, -17.79* | 0, 0.00 | 0, 0.00 |
| 546.9 | A | 63, -20.14* | 0, 0.00 | 0, 0.00 |
| 547.6 | A | 55, -16.02* | 0, 0.00 | 0, 0.00 |
| 550.3 | A | 66, -21.68* | 0, 0.00 | 0, 0.00 |
| 550.8 | A | 52, -13.57* | 0, 0.00 | 0, 0.00 |
| 555.8 | A | 54, -14.19* | 0, 0.00 | 0, 0.00 |
| 559.4 | A | 45, -13.97* | 0, 0.00 | 0, 0.00 |
| 563.3 | A | 39, -9.80 | 0, 0.00 | 0, 0.00 |
| 667.6 | A | 80, -30.28 | 0, 0.00 | 0, 0.00 |
| 669.6 | A | 79, -29.96 | 0, 0.00 | 0, 0.00 |
| 725.4 | A | 78, -32.32 | 0, 0.00 | 0, 0.00 |
| 733.7 | A | 79, -32.74 | 0, 0.00 | 0, 0.00 |
| 754.5 | A | 76, -32.57 | 0, 0.00 | 0, 0.00 |
| 759.2 | A | 76, -32.76 | 0, 0.00 | 0, 0.00 |
| 775.8 | A | 73, -32.23 | 0, 0.00 | 0, 0.00 |
| 786.5 | A | 75, -33.26 | 0, 0.00 | 0, 0.00 |
| 803.5 | A | 74, -33.83 | 0, 0.00 | 0, 0.00 |
| 810.6 | A | 74, -34.24 | 0, 0.00 | 0, 0.00 |
| 813.6 | A | 77, -35.51 | 0, 0.00 | 0, 0.00 |
| 817.1 | A | 74, -34.20 | 0, 0.00 | 0, 0.00 |
| 833.8 | A | 74, -35.58 | 0, 0.00 | 0, 0.00 |
| 840.1 | A | 75, -36.30 | 0, 0.00 | 0, 0.00 |
| 845.0 | A | 76, -36.29 | 0, 0.00 | 0, 0.00 |
| 849.0 | A | 78, -37.36 | 0, 0.00 | 0, 0.00 |
| 859.8 | A | 82, -40.44 | 0, 0.00 | 0, 0.00 |
| 867.9 | A | 79, -39.35 | 0, 0.00 | 0, 0.00 |
| 873.7 | A | 80, -40.07 | 0, 0.00 | 0, 0.00 |
| 876.6 | A | 80, -39.91 | 0, 0.00 | 0, 0.00 |
| 885.7 | A | 81, -40.59 | 0, 0.00 | 0, 0.00 |
| 894.2 | A | 79, -39.85 | 0, 0.00 | 0, 0.00 |
| 915.7 | A | 88, -45.55 | 0, 0.00 | 0, 0.00 |
| 924.3 | A | 84, -43.10 | 0, 0.00 | 0, 0.00 |
| 944.0 | A | 74, -39.58 | 0, 0.00 | 0, 0.00 |
| 960.5 | A | 76, -41.81 | 0, 0.00 | 0, 0.00 |
| 978.6 | A | 88, -48.72 | 0, 0.00 | 0, 0.00 |
| 983.8 | A | 86, -47.82 | 0, 0.00 | 0, 0.00 |
| 988.0 | A | 85, -47.38 | 0, 0.00 | 0, 0.00 |
| 990.7 | A | 84, -47.06 | 0, 0.00 | 0, 0.00 |
| 994.2 | A | 81, -46.13* | 0, 0.00 | 0, 0.00 |
| 996.5 | A | 84, -46.48* | 0, 0.00 | 0, 0.00 |
| 1003.7 | A | 81, -46.02 | 0, 0.00 | 0, 0.00 |
| 1009.7 | A | 80, -45.89 | 0, 0.00 | 0, 0.00 |
| 1012.4 | A | 80, -45.30 | 0, 0.00 | 0, 0.00 |
| 1026.8 | A | 79, -45.45 | 0, 0.00 | 0, 0.00 |

For a small change of mass, or a mode that the element dominates, and unless the mode mixes with a near one of its own symmetry, a shift is close to ω[√(1 − s(1 − m/m′)) − 1], where m and m′ are the two masses and s is the element's share of the kinetic energy. That is exact for a diatomic molecule, and for any mode to first order in the change of mass. For the mode at 979 cm⁻¹ (A) with ¹⁸O that is 978.6 × [√(1 − 0.880 × 0.1111) − 1] = -49.07 cm⁻¹, against -48.72 from the whole matrix. The shifts are harmonic, and leave out the change of volume and the disorder of a mixture of isotopes.

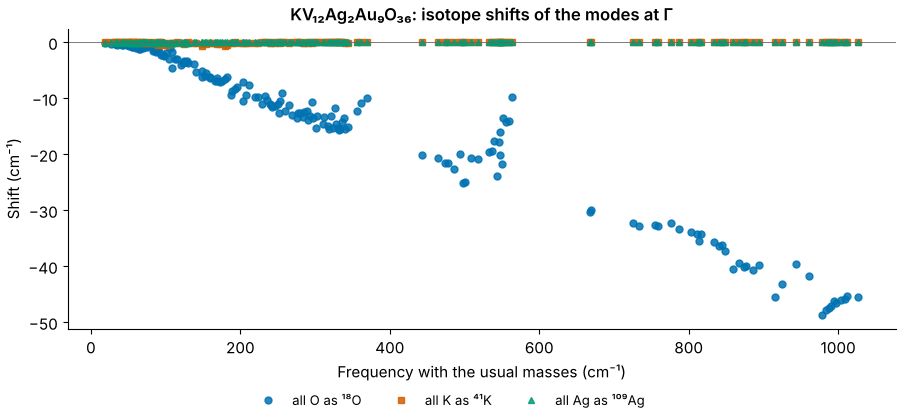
How far each real mode at Γ of polymorph S420 of KV12Ag2Au9O36 moves when all atoms of one element are given another isotope's mass.
